# The orderings of Zn3BP3O12 on framework F1

The nominal charges in Zn3BP3O12 are Zn +2, B +3, P +5 and O -2. This lists ways in which its elements can be arranged on one framework, each relaxed, atoms and cell together. These energies come from a learned interatomic potential, not from DFT, and are for static structures at zero pressure.

Framework F1 was taken from state S11. In its cell of 38 atoms, B and Zn share sites, which gives 28 arrangements. With the shared sites taken as alike it has space group Pc, and 2 symmetry operations map the cell on itself. Symmetry leaves 16 distinct ones, and all were relaxed. In 13 the atoms left the framework as they relaxed.

The mean cell, in Å and degrees: a 4.580, b 6.963, c 14.142, α 90.0, β 91.8, γ 101.5
Its other atoms, in fractional coordinates:
P 0.781 0.105 0.256
P 0.186 0.086 0.590
P 0.201 0.608 0.421
P 0.756 0.592 0.742
P 0.256 0.638 0.092
P 0.243 0.133 0.900
O 0.930 0.976 0.527
O 0.053 0.694 0.338
O 0.101 0.090 0.273
O 0.949 0.512 0.485
O 0.678 0.725 0.667
O 0.376 0.467 0.382
O 0.363 0.950 0.636
O 0.384 0.233 0.535
O 0.034 0.180 0.668
O 0.404 0.762 0.475
O 0.540 0.406 0.730
O 0.713 0.257 0.326
O 0.028 0.511 0.026
O 0.069 0.258 0.839
O 0.067 0.565 0.725
O 0.018 0.014 0.963
O 0.717 0.173 0.160
O 0.372 0.997 0.837
O 0.374 0.514 0.164
O 0.512 0.747 0.035
O 0.103 0.783 0.142
O 0.495 0.260 0.956
O 0.591 0.910 0.278
O 0.727 0.679 0.833
The shared sites:
1 0.177 0.362 0.740
2 0.601 0.979 0.748
3 0.651 0.285 0.453
4 0.691 0.774 0.541
5 0.202 0.864 0.255
6 0.590 0.480 0.263
7 0.732 0.588 0.960
8 0.761 0.086 0.041

Each line gives the elements on the shared sites in that order, the space group before relaxing if it isn't P1, the number of arrangements that symmetry makes the same as this one, the relaxed volume in Å³/atom, and the energy in meV per atom above the lowest state of Zn3BP3O12 that the search found. 

Zn Zn Zn B B Zn Zn Zn, ×2, 11.82, +34.8
Zn B Zn B Zn Zn Zn Zn, ×2, 12.36, +75.1, left the framework
Zn Zn Zn Zn B Zn B Zn, ×2, 11.36, +34.0, left the framework
Zn B Zn Zn Zn B Zn Zn, Pc, ×1, 11.29, +24.1, left the framework
Zn B Zn Zn Zn Zn B Zn, ×2, 12.30, +50.5, left the framework
Zn Zn B Zn Zn Zn Zn B, ×2, 12.54, +71.2, left the framework
Zn Zn Zn Zn B Zn Zn B, ×2, 11.93, +44.8, left the framework
Zn Zn B Zn Zn Zn B Zn, ×2, 11.93, +55.7, left the framework
Zn B Zn Zn Zn Zn Zn B, ×2, 12.25, +62.9, left the framework
Zn Zn B B Zn Zn Zn Zn, Pc, ×1, 11.13, +59.7, left the framework
Zn B Zn Zn B Zn Zn Zn, ×2, 11.32, +19.0, left the framework
B B Zn Zn Zn Zn Zn Zn, ×2, 11.85, +66.4
Zn Zn Zn Zn Zn Zn B B, Pc, ×1, 11.74, +55.0, left the framework
Zn B B Zn Zn Zn Zn Zn, ×2, 11.52, +68.4, left the framework
Zn Zn B Zn B Zn Zn Zn, ×2, 12.24, +54.7, left the framework
B Zn Zn Zn B Zn Zn Zn, Pc, ×1, 11.05, +8.2

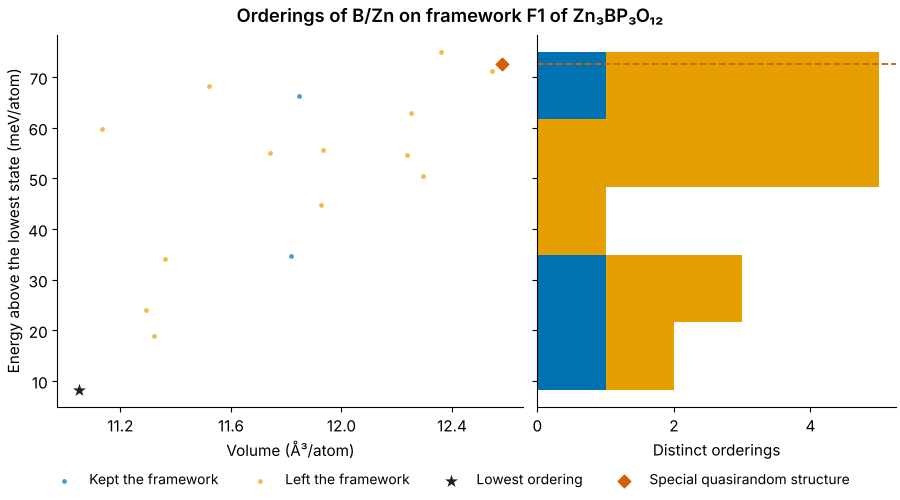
The 16 distinct orderings of B/Zn in the 38-atom cell of framework F1 lie from +8.2 to +75.1 meV/atom once relaxed. The special quasirandom structure lies at +72.7. The mean over all arrangements is +50.8. In 13 the atoms left the framework.
